# Polymorphs under pressure: Yb5Tl3F24, polymorph F1

DFT here is VASP in r²SCAN+rVV10.

The nominal charges in Yb5Tl3F24 are Yb +3, Tl +3 and F -1.

## The polymorphs of Yb5Tl3F24 under pressure

Pressure favours the denser polymorph, since its free energy rises at a rate equal to its volume. All are counted from F1, which has the lowest free energy at 300 K among those calculated in DFT, though it need not have the lowest static energy. To first order, one that lies ΔF above it and differs in volume by ΔV overtakes it at P = −ΔF/ΔV, where one GPa times one Å³ is 6.2415 meV. The static energy ΔE gives a second estimate, without vibrations or the orderings' entropy.

No new runs are needed for this. A static energy is that of the polymorph's lowest state, as it was relaxed for the ranking in r²SCAN+rVV10 without a U and with spins started parallel, with the 4f shell of Yb in the valence, with no spin–orbit coupling, and a volume is the mean over its states by their shares at 300 K. Some moments ended opposed in F1 and S1087. The free energies are those of the polymorphs' ranking, which adds the learned potential's harmonic vibrations and the orderings' entropy to DFT's energies. A relaxation settles a volume only roughly, so a ΔV within a chosen 0.5%, here 0.059 Å³/atom, is taken to leave the crossing unresolved.

| polymorph | volume (Å³/atom) | ΔV (Å³/atom) | ΔF at 300 K (meV/atom) | static ΔE (meV/atom) | crossing at 300 K (GPa) | static crossing (GPa) |
| --- | --- | --- | --- | --- | --- | --- |
| F1 | 11.735 | 0.000 | 0.00 | 0.00 | — | — |
| S1087 | 12.583 | +0.848 | +43.01 | +43.54 | none | none |

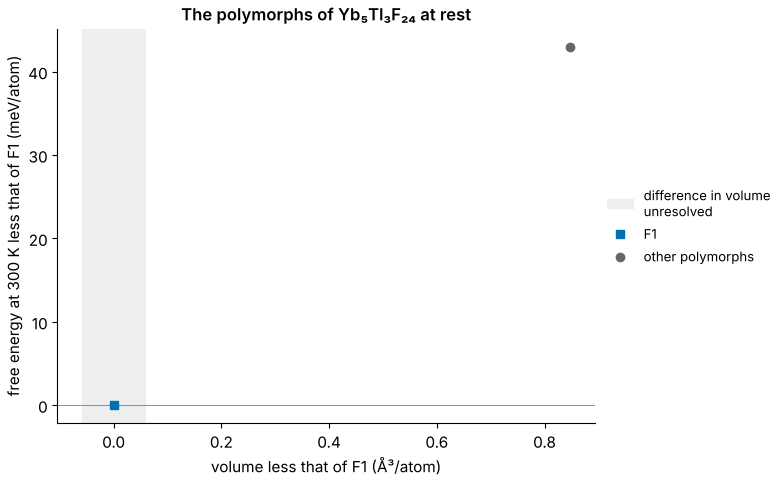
Each polymorph's free energy at 300 K against its static volume, both counted from those of F1. Pressure favours the points to the left.

First order neglects that two polymorphs may compress differently, so it holds only at a pressure that is small beside the bulk modulus. That of F1's main ordering, as Reuss's bound from its elastic tensor, is 70.2 GPa, and the order is followed to a fifth of it, 14.0 GPa. No polymorph that is more than 0.5% denser overtakes F1 at 300 K up to 14.0 GPa.

### How far to trust it

The thermal terms are the learned potential's and harmonic, which is poor for a polymorph with soft modes, and nothing here measures their error. The volumes are static ones at rest, so thermal expansion is left out. Only polymorphs that were calculated in DFT are compared, so a denser one that is high at rest would be missed, and so would decomposition into other compounds. The first-order comparison has no U, whose effect on that order wasn't calculated.
